# The vibrations of Cs6KTlZn6Au4Cl24

The nominal charges in Cs6KTlZn6Au4Cl24 are Cs +1, K +1, Tl +1, Zn +2, Au +1 and Cl -1. These are the harmonic vibrations of its low states, in a learned interatomic potential.

## S1, at 0.0 meV/atom

Harmonic phonons, in a supercell of 42 atoms: the mean frequency is 4.00 THz and the highest 10.69 THz.
This small supercell only interpolates most wave vectors, so imaginary modes in it are weak evidence of instability. They came out at q = (0.5, 0.5, 0.5), 0.66i THz (its cell is too large to follow); q = (0.5, 0.5, 0), 0.65i THz (its cell is too large to follow); q = (0, 0.5, 0.5), 0.58i THz (its cell is too large to follow); q = (0, 0.5, 0), 0.57i THz (its cell is too large to follow).
On the mesh, 0.5% of the modes came out below 0.3i THz. Imaginary modes count as real in what follows.
The zero-point energy is 24.8 meV/atom. The vibrational free energy is -58.7 meV/atom at 300 K and -437.1 at 900 K, with entropies of 5.43 and 8.65 k per atom.

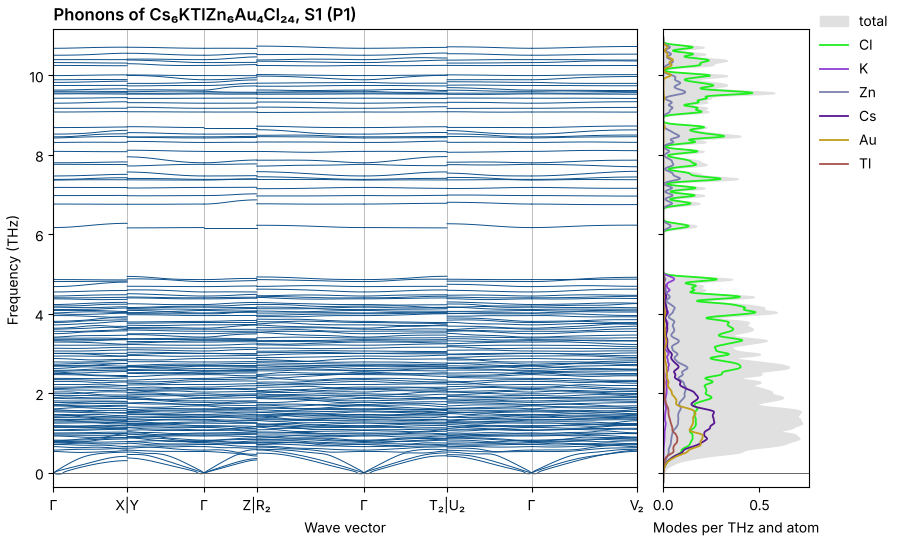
The phonon dispersion of S1, the lowest state, and its density of states by element, from finite displacements in a supercell of 336 atoms in the learned potential, with no splitting of longitudinal and transverse optical modes at Γ. No branch is imaginary by more than 0.1i THz. The search's smaller supercell had given 0.66i THz at q = (0.5, 0.5, 0.5), which this one doesn't bear out. The top tenth of the frequency range, which ends near 10.7 THz, is 72% Cl and 18% Zn by kinetic energy, and the lowest 15% of the modes are 30% Cs, 29% Au and 23% Cl.

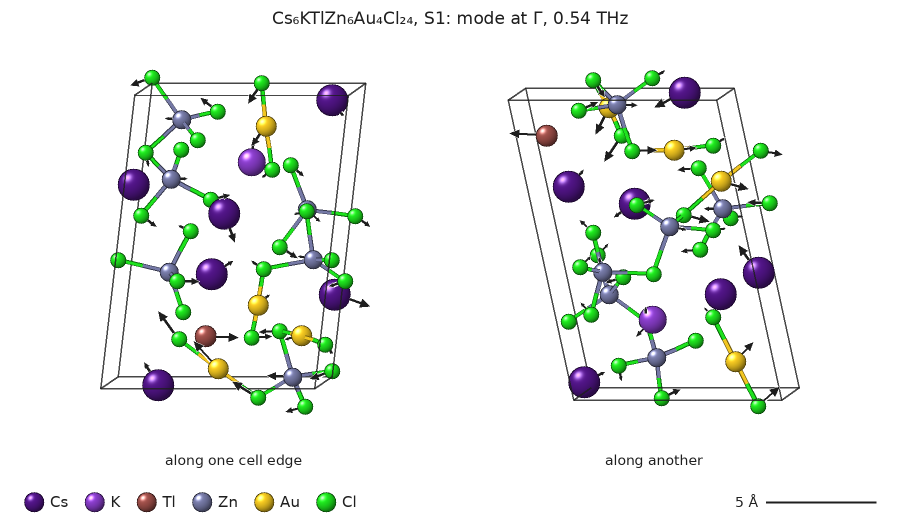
The lowest optical mode at Γ, in S1: 0.54 THz (18 cm⁻¹). By kinetic energy it is 33% Au, 21% Tl, 21% Cs and 20% Cl. The arrows give the atoms' displacements, much enlarged and seen along two edges of the cell. Those under 15% of the largest are left out.

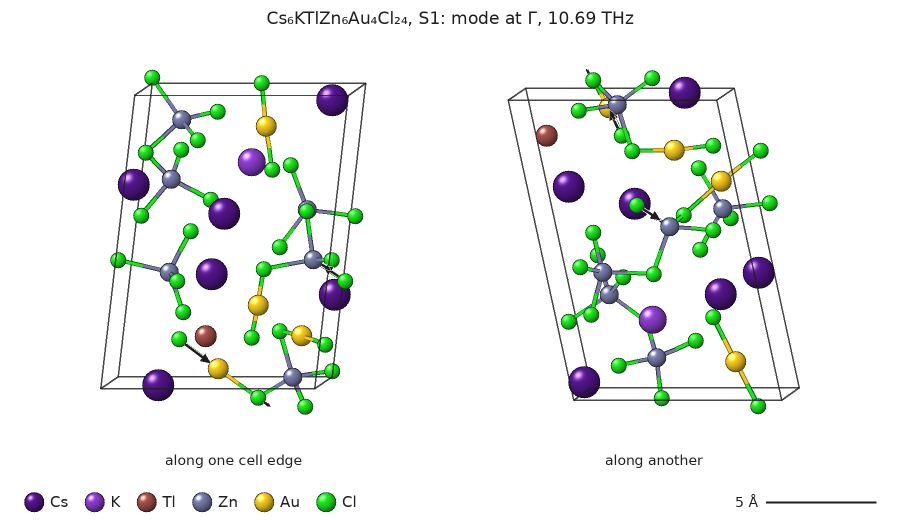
The highest mode at Γ, in S1: 10.69 THz (356 cm⁻¹). By kinetic energy it is 74% Cl, 14% Zn and 12% Au. The arrows give the atoms' displacements, much enlarged and seen along two edges of the cell. Those under 15% of the largest are left out.

## S2, at +2.0 meV/atom

Harmonic phonons, in a supercell of 42 atoms: the mean frequency is 3.98 THz and the highest 10.65 THz.
This small supercell only interpolates most wave vectors, so imaginary modes in it are weak evidence of instability. They came out at q = (0.5, 0, 0.5), 0.65i THz (its cell is too large to follow); q = (0.5, 0, 0), 0.58i THz (its cell is too large to follow); q = (0.5, 0.5, 0), 0.57i THz (its cell is too large to follow); q = (0.5, 0.5, 0.5), 0.57i THz (its cell is too large to follow).
On the mesh, 0.9% of the modes came out below 0.3i THz. Imaginary modes count as real in what follows.
The zero-point energy is 24.7 meV/atom. The vibrational free energy is -60.1 meV/atom at 300 K and -441.4 at 900 K, with entropies of 5.48 and 8.71 k per atom.

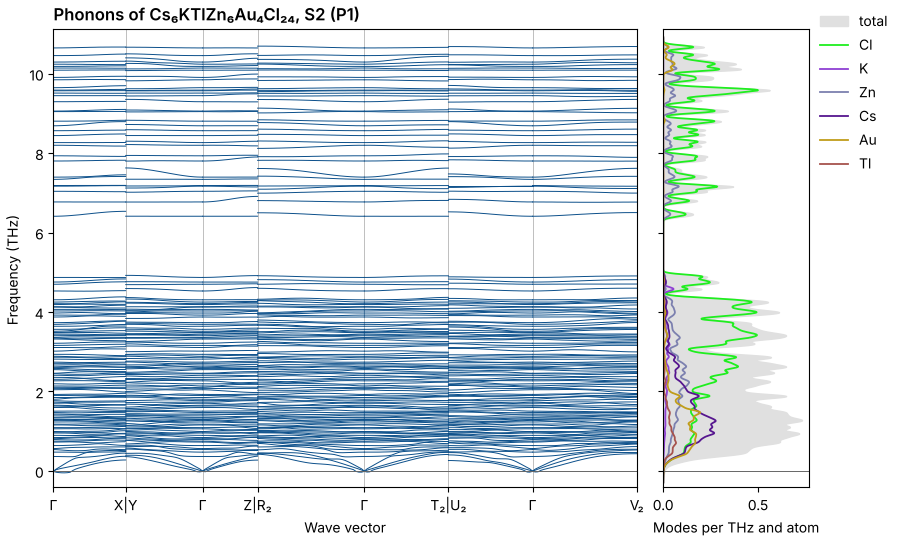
The phonon dispersion of S2, at +2.0 meV/atom, and its density of states by element, from finite displacements in a supercell of 336 atoms in the learned potential, with no splitting of longitudinal and transverse optical modes at Γ. No branch is imaginary by more than 0.1i THz. The search's smaller supercell had given 0.65i THz at q = (0.5, 0, 0.5), which this one doesn't bear out. The top tenth of the frequency range, which ends near 10.7 THz, is 71% Cl and 20% Zn by kinetic energy, and the lowest 15% of the modes are 31% Cs, 27% Au and 24% Cl.

## S3, at +2.1 meV/atom

Harmonic phonons, in a supercell of 42 atoms: the mean frequency is 3.99 THz and the highest 10.55 THz.
This small supercell only interpolates most wave vectors, so imaginary modes in it are weak evidence of instability. They came out at q = (0.5, 0.5, 0.5), 0.41i THz (its cell is too large to follow); q = (0.5, 0.5, 0), 0.39i THz (its cell is too large to follow); q = (0, 0.5, 0.5), 0.34i THz (its cell is too large to follow).
On the mesh, 0.3% of the modes came out below 0.3i THz. Imaginary modes count as real in what follows.
The zero-point energy is 24.8 meV/atom. The vibrational free energy is -59.1 meV/atom at 300 K and -438.5 at 900 K, with entropies of 5.44 and 8.67 k per atom.

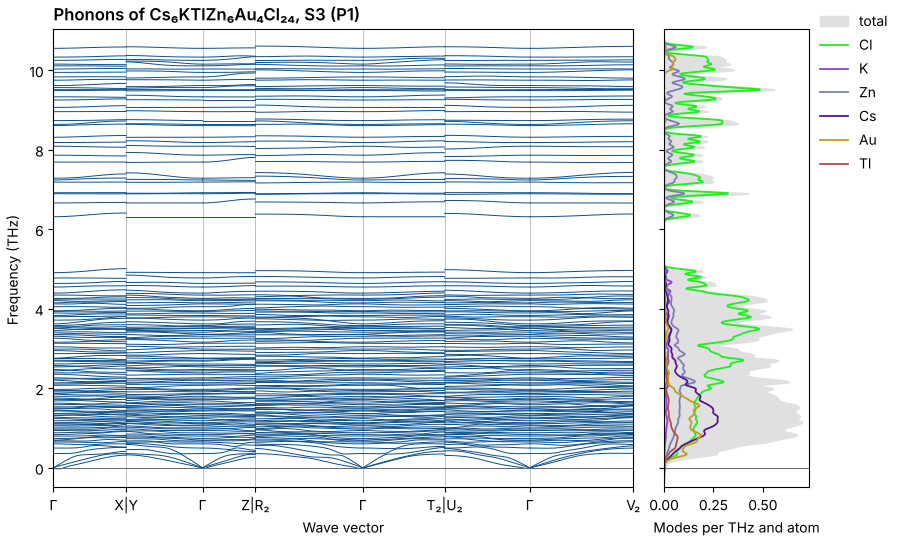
The phonon dispersion of S3, at +2.1 meV/atom, and its density of states by element, from finite displacements in a supercell of 336 atoms in the learned potential, with no splitting of longitudinal and transverse optical modes at Γ. No branch is imaginary by more than 0.1i THz. The search's smaller supercell had given 0.41i THz at q = (0.5, 0.5, 0.5), which this one doesn't bear out. The top tenth of the frequency range, which ends near 10.6 THz, is 71% Cl and 21% Zn by kinetic energy, and the lowest 15% of the modes are 29% Cs, 28% Au and 24% Cl.
